# Phonon polaritons: CaCu5P4O16, polymorph F2

The nominal charges in CaCu5P4O16 are Ca +2, Cu +2, P +5 and O -2.

## Ordering F2-1 (P-1)

It stands for 53% of the polymorph at 300 K. Its modes are its own, so what follows isn't averaged with other orderings.

The modes are from r²SCAN+rVV10 with a Hubbard U of 2.56 eV on Cu, and the response to a field from HSE06, in our DFT code. The log of the vibrations tells of the spins and the U.

Light and a polar vibration of the same frequency mix into a phonon polariton. Its wave vector is k = 2πν√ε(ν), where ε(ν) is ε∞ plus each mode's S/(ν₀² − ν²). The strengths S follow from the Born charges and the modes, and are printed in the log of the infrared spectrum.

With ε∞ of 3.263, 3.174 and 3.098 along x, y and z, and without damping, these give the following. A dash marks a negative permittivity, at which no wave travels. Only the diagonal is used, which is approximate in a crystal of this low symmetry.

| cm⁻¹ | ε xx | ε yy | ε zz | k/2π along x, y, z's fields (cm⁻¹) |
| --- | --- | --- | --- | --- |
| 20.4 | 7.84 | 8.25 | 6.86 | 57 59 53 |
| 40.4 | 7.98 | 8.36 | 6.96 | 114 117 107 |
| 60.4 | 8.34 | 9.08 | 7.14 | 174 182 161 |
| 80.4 | 10.64 | 13.59 | 7.64 | 262 296 222 |
| 100.4 | 11.30 | 15.41 | 8.42 | 338 394 291 |
| 120.4 | 7.13 | 3.12 | 9.55 | 322 213 372 |
| 140.4 | 13.78 | 9.15 | 24.86 | 521 425 700 |
| 160.4 | -27.82 | -33.33 | -5.09 | – – – |
| 180.4 | 4.02 | 4.04 | 5.12 | 362 363 408 |
| 200.4 | 11.71 | 16.97 | 7.47 | 686 826 548 |
| 220.4 | 26.47 | 19.51 | 10.00 | 1134 974 697 |
| 240.4 | 8.54 | 2.86 | 7.22 | 703 407 646 |
| 260.4 | -5.35 | -10.26 | 8.99 | – – 781 |
| 280.4 | 17.31 | 2.25 | 47.23 | 1167 421 1927 |
| 300.4 | -4.79 | 0.81 | 6.84 | – 270 785 |
| 320.4 | 1.59 | 3.22 | -17.04 | 404 575 – |
| 340.4 | 7.78 | 5.01 | 0.22 | 950 762 159 |
| 360.4 | 9.34 | 8.52 | 1.73 | 1101 1052 475 |
| 380.4 | -4.28 | 0.66 | 0.40 | – 309 241 |
| 400.4 | 2.54 | 3.56 | 3.73 | 638 755 773 |
| 420.4 | 1.95 | 16.59 | 1.85 | 588 1712 572 |
| 440.4 | 2.60 | 1.73 | 2.85 | 710 580 743 |
| 460.4 | 3.42 | 3.14 | 3.42 | 851 815 851 |
| 480.4 | 4.16 | 4.05 | 3.94 | 980 966 953 |
| 500.4 | 4.37 | 4.57 | 4.62 | 1046 1070 1075 |
| 520.4 | 4.45 | 3.75 | 3.84 | 1098 1008 1020 |
| 540.4 | 6.46 | 1.24 | 5.76 | 1373 602 1297 |
| 560.4 | -24.63 | -8.60 | -0.29 | – – – |
| 580.4 | 3.05 | 4.39 | 5.89 | 1014 1216 1409 |
| 600.4 | 5.53 | 23.65 | 52.01 | 1412 2920 4330 |
| 620.4 | 10.15 | 6.25 | -0.22 | 1976 1551 – |
| 640.4 | 2.99 | 0.94 | 1.49 | 1108 621 781 |
| 660.4 | -5.99 | -2.56 | 1.67 | – – 854 |
| 680.4 | 1.00 | 1.62 | 2.59 | 681 867 1096 |
| 700.4 | 2.17 | 2.41 | 3.03 | 1031 1088 1219 |
| 720.4 | 2.75 | 2.85 | 3.36 | 1196 1217 1320 |
| 740.4 | 3.15 | 3.18 | 3.65 | 1315 1320 1414 |
| 760.4 | 3.47 | 3.45 | 3.93 | 1416 1412 1507 |
| 780.4 | 3.75 | 3.70 | 4.22 | 1511 1502 1603 |
| 800.4 | 4.02 | 3.97 | 4.55 | 1605 1595 1707 |
| 820.4 | 4.30 | 4.27 | 4.95 | 1701 1696 1826 |
| 840.4 | 4.61 | 4.65 | 5.49 | 1804 1813 1970 |
| 860.4 | 4.97 | 5.20 | 6.30 | 1918 1963 2159 |
| 880.4 | 5.42 | 6.19 | 7.75 | 2050 2191 2451 |
| 900.4 | 6.05 | 9.08 | 11.75 | 2216 2713 3086 |
| 920.4 | 6.86 | -28.16 | -32.87 | 2411 – – |
| 940.4 | 9.07 | 0.99 | 7.64 | 2832 935 2599 |
| 960.4 | -14.60 | -7.75 | -219.45 | – – – |
| 980.4 | 18.45 | 4.39 | -4.35 | 4211 2053 – |
| 1000.4 | 218.61 | 30.42 | 7.04 | 14791 5518 2654 |
| 1020.4 | -10.28 | 4.14 | 0.52 | – 2077 733 |
| 1040.4 | -2.37 | 11.83 | 2.53 | – 3578 1656 |
| 1060.4 | 0.17 | -0.13 | 2.25 | 439 – 1590 |
| 1080.4 | 6.42 | 6.70 | 9.15 | 2736 2797 3269 |
| 1100.4 | 1.70 | 30.12 | 3.67 | 1435 6039 2108 |
| 1120.4 | 0.37 | 0.74 | -0.96 | 686 967 – |
| 1140.4 | -0.21 | -1.94 | 0.28 | – – 608 |
| 1160.4 | 0.50 | -0.29 | 0.82 | 823 – 1051 |
| 1180.4 | 0.91 | 0.46 | 1.15 | 1128 799 1266 |
| 1200.4 | 1.20 | 0.91 | 1.38 | 1316 1146 1410 |
| 1220.4 | 1.42 | 1.22 | 1.56 | 1455 1349 1522 |
| 1240.4 | 1.59 | 1.45 | 1.70 | 1566 1495 1615 |
| 1260.4 | 1.74 | 1.63 | 1.81 | 1661 1609 1696 |
| 1280.4 | 1.86 | 1.77 | 1.91 | 1745 1705 1768 |
| 1300.4 | 1.96 | 1.89 | 1.99 | 1820 1788 1835 |
| 1320.4 | 2.05 | 1.99 | 2.06 | 1890 1862 1896 |
| 1340.4 | 2.13 | 2.07 | 2.13 | 1954 1930 1955 |
| 1360.4 | 2.19 | 2.15 | 2.18 | 2015 1993 2010 |
| 1380.4 | 2.26 | 2.21 | 2.23 | 2073 2053 2063 |
| 1400.4 | 2.31 | 2.27 | 2.28 | 2129 2109 2114 |
| 1420.4 | 2.36 | 2.32 | 2.32 | 2182 2163 2163 |
| 1440.4 | 2.41 | 2.37 | 2.36 | 2234 2215 2211 |
| 1460.4 | 2.45 | 2.41 | 2.39 | 2284 2265 2258 |

Where some of the whole tensor's principal values are negative and others positive the crystal is hyperbolic, and guides light on cones. These are the ranges over which the number of negative values stays the same, leaving out those narrower than 3 cm⁻¹:

| From (cm⁻¹) | To (cm⁻¹) | Signs |
| --- | --- | --- |
| 107 | 113 | one principal value negative |
| 134 | 140 | one principal value negative |
| 141 | 145 | one principal value negative |
| 159 | 175 | one principal value negative |
| 176 | 188 | one principal value negative |
| 204 | 210 | one principal value negative |
| 221 | 225 | one principal value negative |
| 257 | 264 | one principal value negative |
| 265 | 269 | one principal value negative |
| 283 | 292 | one principal value negative |
| 294 | 305 | one principal value negative |
| 314 | 328 | one principal value negative |
| 329 | 344 | one principal value negative |
| 346 | 360 | one principal value negative |
| 367 | 372 | one principal value negative |
| 376 | 388 | one principal value negative |
| 397 | 401 | one principal value negative |
| 401 | 405 | one principal value negative |
| 410 | 419 | one principal value negative |
| 423 | 433 | one principal value negative |
| 514 | 518 | one principal value negative |
| 536 | 541 | one principal value negative |
| 559 | 566 | one principal value negative |
| 568 | 576 | one principal value negative |
| 602 | 609 | one principal value negative |
| 609 | 622 | one principal value negative |
| 624 | 629 | one principal value negative |
| 629 | 635 | two negative |
| 636 | 642 | one principal value negative |
| 655 | 685 | one principal value negative |
| 918 | 931 | one principal value negative |
| 931 | 941 | one principal value negative |
| 960 | 987 | one principal value negative |
| 988 | 992 | one principal value negative |
| 994 | 1001 | one principal value negative |
| 1001 | 1006 | two negative |
| 1009 | 1013 | two negative |
| 1013 | 1037 | two negative |
| 1037 | 1047 | one principal value negative |
| 1048 | 1061 | two negative |
| 1061 | 1086 | one principal value negative |
| 1087 | 1091 | two negative |
| 1091 | 1101 | one principal value negative |
| 1105 | 1119 | two negative |
| 1120 | 1123 | one principal value negative |
| 1124 | 1127 | two negative |
| 1127 | 1182 | one principal value negative |

A flat face binds a surface polariton near where ε rises through −1, and a small sphere resonates where it rises through −2. Taking each axis as if it were isotropic, and leaving out crossings that lie within 1 cm⁻¹ of a mode with strength along that axis:

| Axis | ε = −1 (cm⁻¹) | ε = −2 (cm⁻¹) |
| --- | --- | --- |
| x | 109, 135, 167, 206, 262, 303, 317, 346, 369, 384, 399, 402, 414, 564, 570, 635, 668, 961, 996, 1007, 1045, 1053, 1098, 1116, 1131 | 109, 135, 166, 205, 261, 302, 317, 346, 369, 383, 399, 413, 563, 569, 634, 665, 961, 996, 1006, 1042, 1050, 1096, 1112, 1127 |
| y | 111, 168, 209, 263, 267, 288, 297, 370, 379, 393, 430, 516, 539, 562, 607, 637, 663, 934, 961, 1003, 1010, 1059, 1088, 1119, 1149 | 111, 167, 209, 263, 266, 286, 296, 370, 378, 428, 515, 538, 561, 606, 635, 661, 929, 932, 961, 1003, 1010, 1057, 1088, 1119, 1140 |
| z | 138, 162, 283, 297, 338, 349, 378, 413, 515, 569, 619, 627, 929, 951, 995, 1006, 1050, 1097, 1120 | 137, 161, 282, 297, 336, 347, 377, 412, 569, 617, 626, 928, 951, 989, 1003, 1050, 1096, 1114 |

With a break of under 0.5 cm⁻¹ taken as none, the widest band in which ε is under −1 is 1008.9–1045.2 cm⁻¹ along x, 1123.5–1149.3 cm⁻¹ along y and 959.9–991.7 cm⁻¹ along z. Such a band can end within 1 cm⁻¹ of a mode, and so at a crossing that the table leaves out.

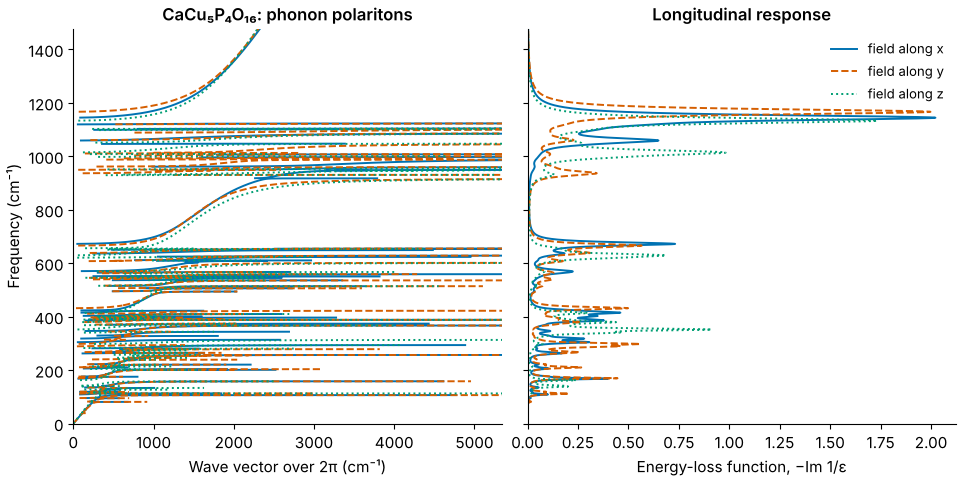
Left: the dispersion of light in ordering F2-1 (P-1), without damping, for a field along each Cartesian axis. No wave travels where a curve is missing. Right: the energy-loss function with the assumed widths, which peaks at the longitudinal frequencies.

The widest ranges over which it is hyperbolic without a break, on a grid with steps of 0.25 cm⁻¹, are 960–1182, 314–360 and 655–685 cm⁻¹.

## Ordering F2-2 (P1)

It stands for 45% of the polymorph at 300 K. Its modes are its own, so what follows isn't averaged with other orderings.

The modes are from r²SCAN+rVV10 with a Hubbard U of 2.56 eV on Cu, and the response to a field from HSE06, in our DFT code. The log of the vibrations tells of the spins and the U.

Light and a polar vibration of the same frequency mix into a phonon polariton. Its wave vector is k = 2πν√ε(ν), where ε(ν) is ε∞ plus each mode's S/(ν₀² − ν²). The strengths S follow from the Born charges and the modes, and are printed in the log of the infrared spectrum.

With ε∞ of 3.228, 3.155 and 3.110 along x, y and z, and without damping, these give the following. A dash marks a negative permittivity, at which no wave travels. Only the diagonal is used, which is approximate in a crystal of this low symmetry.

| cm⁻¹ | ε xx | ε yy | ε zz | k/2π along x, y, z's fields (cm⁻¹) |
| --- | --- | --- | --- | --- |
| 20.4 | 7.56 | 7.94 | 6.74 | 56 57 53 |
| 40.4 | 7.55 | 7.91 | 6.95 | 111 114 106 |
| 60.4 | 7.32 | 7.73 | 6.89 | 163 168 159 |
| 80.4 | 8.37 | 9.04 | 7.43 | 233 242 219 |
| 100.4 | 10.85 | 14.07 | 7.79 | 331 377 280 |
| 120.4 | 3.45 | -0.43 | 9.78 | 224 – 377 |
| 140.4 | 10.45 | 8.28 | 3.35 | 454 404 257 |
| 160.4 | 11.48 | 14.05 | 8.78 | 544 601 475 |
| 180.4 | 3.95 | 5.07 | 4.51 | 359 406 383 |
| 200.4 | 5.45 | 6.67 | 6.54 | 468 518 512 |
| 220.4 | 5.31 | 8.93 | 6.59 | 508 659 566 |
| 240.4 | 12.95 | 10.45 | 7.95 | 865 777 678 |
| 260.4 | 3.26 | -10.80 | 9.19 | 470 – 789 |
| 280.4 | -1.75 | 14.04 | 14.97 | – 1051 1085 |
| 300.4 | 5.70 | 1.90 | 14.02 | 717 414 1125 |
| 320.4 | 1.23 | 3.67 | -13.52 | 355 614 – |
| 340.4 | 12.80 | 7.70 | 11.47 | 1218 944 1153 |
| 360.4 | 8.59 | 10.82 | 1.43 | 1056 1185 431 |
| 380.4 | -23.04 | 0.99 | -7.45 | – 378 – |
| 400.4 | -11.32 | 7.10 | -3.46 | – 1067 – |
| 420.4 | 1.34 | -1.00 | 0.45 | 486 – 282 |
| 440.4 | 2.26 | 1.56 | 2.69 | 662 549 723 |
| 460.4 | 3.31 | 3.15 | 3.39 | 837 817 848 |
| 480.4 | 4.01 | 3.95 | 3.97 | 962 955 957 |
| 500.4 | 5.86 | 5.14 | 4.88 | 1212 1134 1105 |
| 520.4 | 8.24 | 20.87 | 3.72 | 1493 2377 1004 |
| 540.4 | 5.47 | 4.33 | 5.24 | 1264 1124 1238 |
| 560.4 | 5.02 | 2.91 | 6.00 | 1255 957 1372 |
| 580.4 | 3.93 | 3.46 | 7.88 | 1150 1079 1629 |
| 600.4 | 5.48 | 2.22 | -19.55 | 1405 895 – |
| 620.4 | 16.57 | 11.01 | -1.96 | 2526 2059 – |
| 640.4 | -4.10 | -2.21 | 1.54 | – – 795 |
| 660.4 | -2.34 | -0.28 | 2.02 | – – 939 |
| 680.4 | 1.42 | 1.97 | 2.74 | 812 954 1127 |
| 700.4 | 2.29 | 2.58 | 3.14 | 1059 1126 1241 |
| 720.4 | 2.78 | 2.97 | 3.45 | 1202 1241 1338 |
| 740.4 | 3.14 | 3.26 | 3.73 | 1312 1338 1429 |
| 760.4 | 3.43 | 3.52 | 4.00 | 1408 1427 1520 |
| 780.4 | 3.69 | 3.77 | 4.28 | 1499 1515 1614 |
| 800.4 | 3.94 | 4.02 | 4.60 | 1589 1606 1716 |
| 820.4 | 4.20 | 4.32 | 4.98 | 1682 1704 1832 |
| 840.4 | 4.49 | 4.68 | 5.49 | 1780 1817 1968 |
| 860.4 | 4.82 | 5.17 | 6.20 | 1889 1957 2143 |
| 880.4 | 5.23 | 5.97 | 7.38 | 2014 2151 2392 |
| 900.4 | 5.81 | 7.69 | 9.93 | 2170 2497 2837 |
| 920.4 | 6.89 | 17.72 | 24.25 | 2416 3875 4532 |
| 940.4 | 8.06 | -3.27 | 1.76 | 2670 – 1249 |
| 960.4 | 7.09 | 9.04 | 26.54 | 2557 2888 4947 |
| 980.4 | 13.09 | 4.06 | -0.63 | 3548 1974 – |
| 1000.4 | -630.65 | -19.52 | -1.24 | – – – |
| 1020.4 | -2.37 | 3.98 | -1.49 | – 2036 – |
| 1040.4 | 2.03 | 4.22 | 2.24 | 1483 2136 1558 |
| 1060.4 | -4.52 | 8.08 | 1.47 | – 3014 1286 |
| 1080.4 | -6.62 | -21.14 | -7.74 | – – – |
| 1100.4 | -2.31 | -2.07 | -0.99 | – – – |
| 1120.4 | 0.43 | -5.14 | -1.18 | 734 – – |
| 1140.4 | -0.16 | -1.53 | 0.39 | – – 711 |
| 1160.4 | 0.48 | -0.10 | 0.88 | 801 – 1091 |
| 1180.4 | 0.87 | 0.57 | 1.18 | 1100 892 1284 |
| 1200.4 | 1.15 | 0.98 | 1.40 | 1288 1190 1419 |
| 1220.4 | 1.37 | 1.27 | 1.56 | 1428 1375 1526 |
| 1240.4 | 1.54 | 1.48 | 1.70 | 1542 1511 1617 |
| 1260.4 | 1.69 | 1.65 | 1.81 | 1638 1620 1696 |
| 1280.4 | 1.81 | 1.79 | 1.91 | 1723 1712 1767 |
| 1300.4 | 1.91 | 1.90 | 1.99 | 1799 1792 1833 |
| 1320.4 | 2.00 | 1.99 | 2.06 | 1870 1865 1895 |
| 1340.4 | 2.08 | 2.08 | 2.12 | 1935 1931 1953 |
| 1360.4 | 2.15 | 2.15 | 2.18 | 1996 1993 2008 |
| 1380.4 | 2.22 | 2.21 | 2.23 | 2055 2052 2061 |
| 1400.4 | 2.27 | 2.26 | 2.27 | 2110 2107 2112 |
| 1420.4 | 2.32 | 2.31 | 2.32 | 2164 2160 2162 |
| 1440.4 | 2.37 | 2.36 | 2.35 | 2216 2212 2210 |
| 1460.4 | 2.41 | 2.40 | 2.39 | 2267 2262 2257 |

Where some of the whole tensor's principal values are negative and others positive the crystal is hyperbolic, and guides light on cones. These are the ranges over which the number of negative values stays the same, leaving out those narrower than 3 cm⁻¹:

| From (cm⁻¹) | To (cm⁻¹) | Signs |
| --- | --- | --- |
| 112 | 116 | one principal value negative |
| 132 | 139 | one principal value negative |
| 144 | 147 | one principal value negative |
| 166 | 178 | one principal value negative |
| 178 | 184 | one principal value negative |
| 187 | 192 | one principal value negative |
| 226 | 229 | one principal value negative |
| 245 | 249 | one principal value negative |
| 259 | 265 | one principal value negative |
| 277 | 282 | one principal value negative |
| 283 | 289 | one principal value negative |
| 290 | 295 | one principal value negative |
| 311 | 317 | one principal value negative |
| 318 | 342 | one principal value negative |
| 344 | 357 | one principal value negative |
| 366 | 369 | one principal value negative |
| 370 | 373 | one principal value negative |
| 375 | 379 | one principal value negative |
| 380 | 388 | one principal value negative |
| 399 | 408 | one principal value negative |
| 408 | 414 | two negative |
| 414 | 418 | one principal value negative |
| 419 | 423 | one principal value negative |
| 521 | 529 | one principal value negative |
| 563 | 578 | one principal value negative |
| 598 | 615 | one principal value negative |
| 619 | 624 | one principal value negative |
| 625 | 631 | one principal value negative |
| 639 | 646 | one principal value negative |
| 647 | 652 | one principal value negative |
| 656 | 678 | one principal value negative |
| 927 | 935 | one principal value negative |
| 937 | 946 | one principal value negative |
| 963 | 985 | one principal value negative |
| 992 | 1002 | one principal value negative |
| 1002 | 1013 | two negative |
| 1013 | 1017 | one principal value negative |
| 1020 | 1028 | one principal value negative |
| 1028 | 1040 | two negative |
| 1040 | 1048 | one principal value negative |
| 1048 | 1076 | two negative |
| 1077 | 1088 | two negative |
| 1089 | 1093 | one principal value negative |
| 1093 | 1100 | two negative |
| 1101 | 1115 | one principal value negative |
| 1118 | 1123 | one principal value negative |
| 1126 | 1180 | one principal value negative |

A flat face binds a surface polariton near where ε rises through −1, and a small sphere resonates where it rises through −2. Taking each axis as if it were isotropic, and leaving out crossings that lie within 1 cm⁻¹ of a mode with strength along that axis:

| Axis | ε = −1 (cm⁻¹) | ε = −2 (cm⁻¹) |
| --- | --- | --- |
| x | 145, 172, 216, 246, 260, 268, 281, 292, 345, 371, 376, 387, 407, 409, 628, 644, 648, 663, 1013, 1021, 1038, 1068, 1088, 1107, 1118, 1129 | 145, 171, 216, 246, 268, 280, 291, 345, 371, 405, 628, 643, 661, 1013, 1021, 1037, 1066, 1086, 1102, 1117 |
| y | 115, 173, 189, 227, 237, 248, 264, 287, 291, 369, 373, 416, 420, 437, 525, 560, 567, 627, 642, 659, 933, 943, 969, 1030, 1088, 1122, 1146 | 115, 172, 189, 227, 237, 248, 263, 287, 291, 368, 372, 415, 420, 524, 560, 566, 626, 641, 658, 933, 942, 968, 1029, 1087, 1100, 1121, 1137 |
| z | 136, 169, 292, 316, 331, 351, 383, 402, 409, 514, 612, 621, 980, 999, 1012, 1022, 1053, 1087, 1100, 1121 | 136, 169, 292, 316, 330, 382, 514, 610, 620, 937, 979, 998, 1020, 1051, 1085, 1098, 1119 |

With a break of under 0.5 cm⁻¹ taken as none, the widest band in which ε is under −1 is 1047.8–1068.5 cm⁻¹ along x, 1122.8–1145.7 cm⁻¹ along y and 962.7–980.0 cm⁻¹ along z. Such a band can end within 1 cm⁻¹ of a mode, and so at a crossing that the table leaves out.

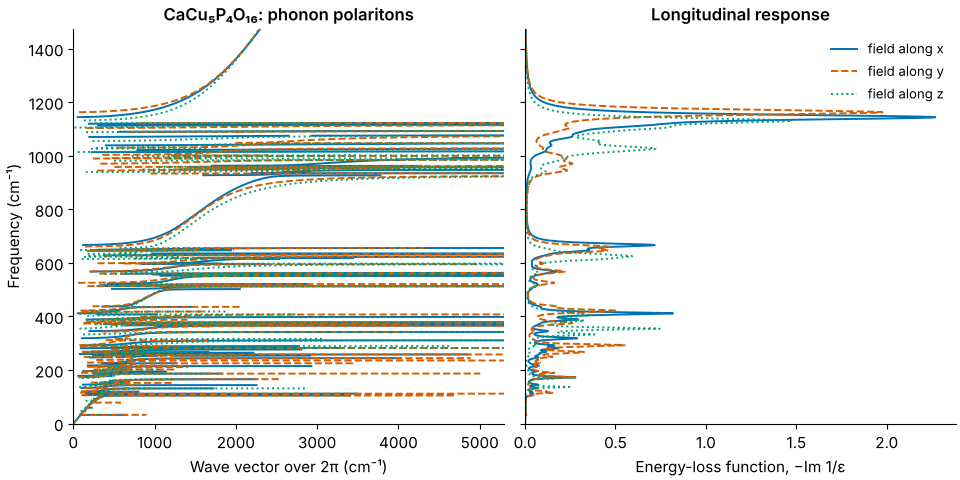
Left: the dispersion of light in ordering F2-2 (P1), without damping, for a field along each Cartesian axis. No wave travels where a curve is missing. Right: the energy-loss function with the assumed widths, which peaks at the longitudinal frequencies.

The widest ranges over which it is hyperbolic without a break, on a grid with steps of 0.25 cm⁻¹, are 963–1180, 311–357 and 399–423 cm⁻¹.
